# Bound pairs of defects: Si3Ge3C10Se2S2N20F20, polymorph S2

The nominal charges in Si3Ge3C10Se2S2N20F20 are Si +4, Ge +4, C +4, Se +4, S +4, N -3 and F -1.

Defects of opposite charge attract, and two antisites that undo each other can sit side by side. So the cheapest neutral exchanges or pairs of vacancies were put in one cell and relaxed, the first on its chosen site and the second on the nearest site of its kind. A vacancy near its own interstitial wasn't tried. Such a pair may heal, but where it doesn't it can be much cheaper than the two apart. Such a cell is neutral, but its dipole still meets its images. That is taken away as for two point charges, of the size that the two have when apart, in the static permittivity, and half of it joins the error bar, taken at their nominal charges if those are larger.

The supercell of 120 atoms, the settings of VASP's r²SCAN+rVV10, the formation energy and the crystal's chemical potentials are those of the native point defects. There the perfect cell's energy was −1021.2124 eV, and HSE06's band edges gave E_v = −0.027 eV and a gap of 1.07 eV.

## The S-on-Se antisite with the Se-on-S antisite

The two sites are 4.37 Å apart in the perfect crystal. VASP printed this energy after each step of the relaxation, in eV, and then these last iterations.

```
   1 F= -.10199329E+04 E0= -.10199329E+04  d E =-.184276E-16
   1 F= -.10202731E+04 E0= -.10202731E+04  d E =-.102027E+04
   2 F= -.10197019E+04 E0= -.10197019E+04  d E =-.101970E+04
   3 F= -.10206098E+04 E0= -.10206098E+04  d E =-.102061E+04
   4 F= -.10192554E+04 E0= -.10192554E+04  d E =-.101926E+04
   5 F= -.10207943E+04 E0= -.10207943E+04  d E =-.102079E+04
   6 F= -.10190787E+04 E0= -.10190787E+04  d E =-.101908E+04
   7 F= -.10206118E+04 E0= -.10206118E+04  d E =-.102061E+04
   8 F= -.10209042E+04 E0= -.10209042E+04  d E =-.102090E+04
   9 F= -.10208832E+04 E0= -.10208832E+04  d E =-.102088E+04
  10 F= -.10209572E+04 E0= -.10209572E+04  d E =-.102096E+04
  11 F= -.10209592E+04 E0= -.10209592E+04  d E =-.102096E+04
  12 F= -.10209202E+04 E0= -.10209202E+04  d E =-.102092E+04
  13 F= -.10209781E+04 E0= -.10209781E+04  d E =-.102098E+04
  14 F= -.10209251E+04 E0= -.10209251E+04  d E =-.102093E+04
  15 F= -.10210028E+04 E0= -.10210028E+04  d E =-.102100E+04
  16 F= -.10209413E+04 E0= -.10209413E+04  d E =-.102094E+04
  17 F= -.10210098E+04 E0= -.10210098E+04  d E =-.102101E+04
  18 F= -.10209826E+04 E0= -.10209826E+04  d E =-.102098E+04
  19 F= -.10210139E+04 E0= -.10210139E+04  d E =-.102101E+04
  20 F= -.10210032E+04 E0= -.10210032E+04  d E =-.102100E+04
  21 F= -.10210081E+04 E0= -.10210081E+04  d E =-.102101E+04
  22 F= -.10209874E+04 E0= -.10209874E+04  d E =-.102099E+04
  23 F= -.10210138E+04 E0= -.10210138E+04  d E =-.102101E+04
  24 F= -.10209915E+04 E0= -.10209915E+04  d E =-.102099E+04
   1 F= -.10210139E+04 E0= -.10210139E+04  d E =-.225602E-17

       N       E                     dE             d eps       ncg     rms          rms(c)
...
DAV:   3    -0.102105125094E+04    0.22767E+00   -0.10332E+00   728   0.226E+00    0.223E+00
DAV:   4    -0.102102326208E+04    0.27989E-01   -0.35772E-01   752   0.133E+00    0.111E+00
DAV:   5    -0.102101610408E+04    0.71580E-02   -0.73381E-02   776   0.570E-01    0.404E-01
DAV:   6    -0.102101483994E+04    0.12641E-02   -0.11500E-02   712   0.228E-01    0.323E-01
DAV:   7    -0.102101403954E+04    0.80040E-03   -0.25124E-03   744   0.121E-01    0.131E-01
DAV:   8    -0.102101385792E+04    0.18162E-03   -0.21534E-03   728   0.118E-01
   1 F= -.10210139E+04 E0= -.10210139E+04  d E =-.225602E-17

  free  energy   TOTEN  =     -1021.01385792 eV
  energy  without entropy=    -1021.01385792  energy(sigma->0) =    -1021.01385792
```

With the other k-point the same atoms gave this.

```
   1 F= -.10216487E+04 E0= -.10216487E+04  d E =-.107516E-21
```

Among the native defects, the two relaxed states gave these values.

| State | E_defect − E_perfect (eV) | Far atoms' constant (V) | E_corr (eV) | E_f against the pure elements, at E_F = 0 (eV) |
|---|---|---|---|---|
| S-on-Se antisite at 0 | 5.972 | 0.000 | 0.000 | −0.31 |
| Se-on-S antisite at 0 | −5.786 | 0.000 | 0.000 | 0.50 |

The pair's cell lies −1021.0139 − (−1021.2124) = 0.199 eV from the perfect one, and its largest force ended at 0.248 eV/Å. The relaxation and the second sampling of k took 27 min of wall time on 16 CPU cores. Far apart the two are cheapest at charges 0 and 0, where they cost (5.972) + (0.000) + (−5.786) + (0.000) = 0.186 eV, counting each one's difference and its correction. Their binding energy is 0.186 − (0.199) = −0.01 ± 0.03 eV, where a positive value means that they attract. The error bar covers the k-points, the corrections and the three relaxations, and leaves out strain between images and the functional. An exchange adds and removes nothing, so the pair costs 0.20 eV under any conditions.

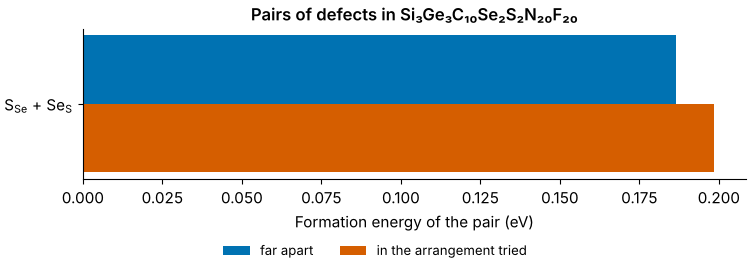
Each neutral pair's formation energy with its two defects far apart, and with the second on the nearest site of its kind to the first one's chosen site, which needn't be the closest pair in the crystal. The difference is their binding energy. A subscript is the site.

One arrangement of each pair was tried: the first defect on its chosen site, and the second on the nearest to that, which needn't be its own best. Another may bind more strongly.
